# The orderings of LuTa3SeBr22 on framework F1

The nominal charges in LuTa3SeBr22 are Lu +3, Ta +5, Se +4 and Br -1. This lists ways in which its elements can be arranged on one framework, each relaxed, atoms and cell together. These energies come from a learned interatomic potential, not from DFT, and are for static structures at zero pressure.

Framework F1 was taken from state S12. In its cell of 54 atoms, Se and Ta share sites, which gives 28 arrangements. With the shared sites taken as alike it has space group P1, and 2 symmetry operations map the cell on itself. Symmetry leaves 16 distinct ones, and all were relaxed.

The mean cell, in Å and degrees: a 12.558, b 12.984, c 13.134, α 99.1, β 63.4, γ 69.4
Its other atoms, in fractional coordinates:
Lu 0.428 0.391 0.038
Lu 0.429 0.391 0.538
Br 0.826 0.575 0.319
Br 0.094 0.354 0.009
Br 0.175 0.439 0.225
Br 0.267 0.530 0.963
Br 0.006 0.244 0.277
Br 0.358 0.618 0.176
Br 0.653 0.385 0.364
Br 0.563 0.296 0.136
Br 0.444 0.704 0.415
Br 0.819 0.085 0.833
Br 0.010 0.742 0.263
Br 0.742 0.464 0.579
Br 0.096 0.843 0.013
Br 0.920 0.658 0.053
Br 0.916 0.160 0.539
Br 0.189 0.925 0.724
Br 0.286 0.023 0.943
Br 0.376 0.102 0.188
Br 0.625 0.893 0.359
Br 0.550 0.789 0.640
Br 0.457 0.201 0.903
Br 0.719 0.969 0.599
Br 0.826 0.574 0.817
Br 0.094 0.354 0.508
Br 0.176 0.438 0.725
Br 0.268 0.531 0.463
Br 0.006 0.245 0.775
Br 0.356 0.619 0.676
Br 0.656 0.383 0.864
Br 0.559 0.297 0.640
Br 0.444 0.703 0.914
Br 0.822 0.082 0.332
Br 0.011 0.745 0.764
Br 0.739 0.463 0.078
Br 0.096 0.843 0.512
Br 0.919 0.659 0.554
Br 0.914 0.160 0.041
Br 0.190 0.923 0.224
Br 0.287 0.023 0.443
Br 0.377 0.101 0.688
Br 0.624 0.892 0.860
Br 0.550 0.791 0.140
Br 0.456 0.202 0.402
Br 0.718 0.971 0.098
The shared sites:
1 0.023 0.546 0.141
2 0.509 0.977 0.258
3 0.809 0.260 0.447
4 0.232 0.753 0.087
5 0.023 0.545 0.640
6 0.508 0.976 0.758
7 0.809 0.260 0.947
8 0.230 0.753 0.589

Each line gives the elements on the shared sites in that order, the space group before relaxing if it isn't P1, the number of arrangements that symmetry makes the same as this one, the relaxed volume in Å³/atom, and the energy in meV per atom above the lowest state of LuTa3SeBr22 that the search found. 

Ta Se Ta Ta Ta Se Ta Ta, ×1, 30.62, +65.5
Se Ta Ta Ta Ta Ta Ta Se, ×2, 30.74, +9.3
Ta Se Ta Ta Ta Ta Se Ta, ×2, 30.66, +53.4
Ta Ta Se Ta Ta Ta Ta Se, ×2, 30.65, +29.8
Ta Ta Ta Ta Se Ta Ta Se, ×2, 30.63, +22.5
Se Ta Ta Ta Ta Se Ta Ta, ×2, 30.68, +36.5
Ta Ta Se Ta Ta Ta Se Ta, ×1, 30.80, +42.5
Ta Se Ta Ta Ta Ta Ta Se, ×2, 30.64, +39.3
Se Ta Ta Ta Ta Ta Se Ta, ×2, 30.64, +29.0
Se Ta Se Ta Ta Ta Ta Ta, ×2, 30.80, +25.0
Ta Ta Ta Se Ta Ta Ta Se, ×1, 30.73, +11.2
Se Se Ta Ta Ta Ta Ta Ta, ×2, 30.95, +34.6
Ta Ta Ta Ta Ta Ta Se Se, ×2, 30.74, +26.7
Ta Se Se Ta Ta Ta Ta Ta, ×2, 30.68, +53.9
Ta Ta Ta Ta Ta Se Ta Se, ×2, 30.66, +37.3
Se Ta Ta Ta Se Ta Ta Ta, ×1, 30.82, +7.3

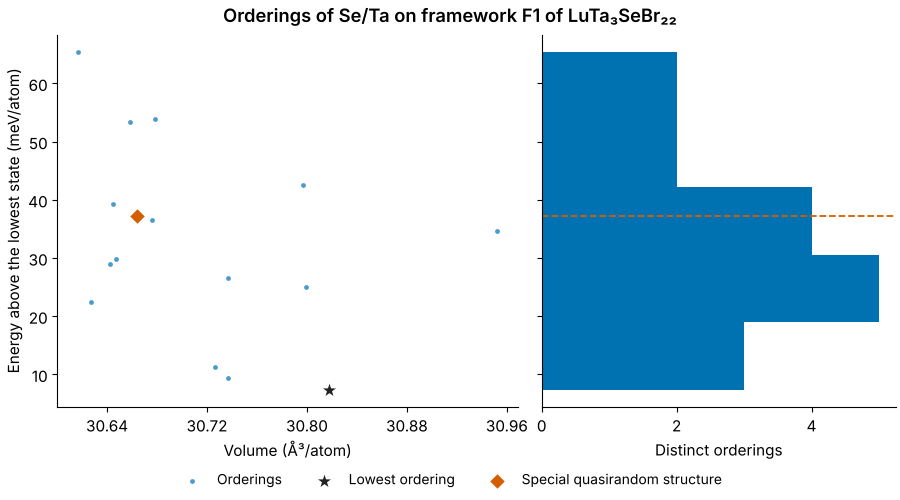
The 16 distinct orderings of Se/Ta in the 54-atom cell of framework F1 lie from +7.3 to +65.5 meV/atom once relaxed. The special quasirandom structure lies at +37.3. The mean over all arrangements is +32.9.
